# Growing a film: the amorphous limit and substrates: K2Ti3Al4SN8, polymorph F3

The nominal charges in K2Ti3Al4SN8 are K +1, Ti +4, Al +3, S -2 and N -3.

Five copies of S1, of 108 atoms each, were melted in the learned potential at 5000 K, which is superheated and no melting point, and held there for 8 ps. Each liquid was relaxed as it stood, and also cooled from 3750 to 1000 K at 85.9 K/ps and then relaxed.

To melt it, the crystal was expanded and heated in steps. The slowest element's mean square displacement in each step, as the median of the five, and then in each held liquid over its second half:
```
1200 K  0.61 Å²
1600 K  0.91 Å²
2000 K  1.19 Å²
2500 K  1.50 Å²
3200 K  3.11 Å²
4000 K  3.80 Å²
5000 K  17.46 Å²
in the liquids: 29.7 34.6 32.8 27.2 35.3 Å²
```

Energies in meV/atom at 0 K. Strongest Bragg peak (S1 has 1.00; above 0.5 not counted as a glass). Share of the nominal anions bonded to another one.
```
melt  quench   E - E(S1)  V/V(S1)  Bragg peak  paired anions
   1  at once     +571.2     1.05        0.26           0.30
   2  at once     +491.4     1.14        0.17           0.19
   3  at once     +610.6     1.11        0.18           0.28
   4  at once     +505.1     1.15        0.22           0.19
   5  at once     +570.2     1.15        0.17           0.26
   1  cooled      +350.8     1.22        0.24           0.07
   2  cooled      +349.2     1.17        0.31           0.07
   3  cooled      +376.5     1.28        0.26           0.11
   4  cooled      +392.6     1.25        0.27           0.11
   5  cooled      +315.6     1.09        0.20           0.07
at once: 5 glasses, lowest +491.4, mean +549.7, standard deviation 49.9
cooled: 5 glasses, lowest +315.6, mean +356.9, standard deviation 29.4
```

The samples are small and were cooled in picoseconds, so a real amorphous film would lie lower, and the limit is an upper bound. The standard deviation is between melts, and leaves out the error of the potential. Only lattices were compared, with nothing calculated of the interface or of reactions at it. Matches in large cells often arise by chance. The glasses have more bonds between anions than the crystal, so they aren't quite the same compound in another arrangement.

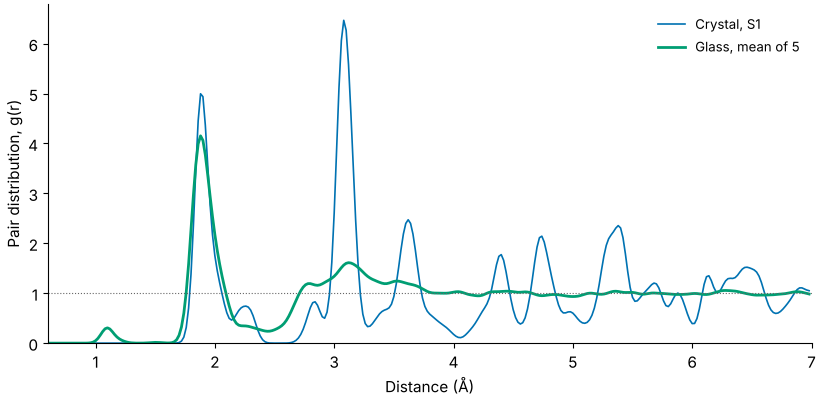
The pair distribution of all atoms in S1 and in the cooled glasses, broadened by 0.05 Å.

Each close polymorph's matches follow. Planes are indexed in the conventional cell on the first line, and a positive strain stretches the film.

```
F3: Cm, a b c 59.898 3.140 5.267, angles 90.0 91.3 90.0, from DFT, at this ordering's positions with shared sites taken as one
substrate  face        film plane  cells, film:substrate  area (Å²)  film's strains (%)
AlN        (0 0 0 1)   (1 0 0)                       1:2       16.7  +1.98 -1.23
SiC        (0 0 0 1)   (1 0 0)                       1:2       16.4  +1.08 -2.11
ZnO        (0 0 0 1)   (0 0 1)                      1:11       99.4  +2.89 +2.77
substrates that match: 3 of 29
```

```
F2: Cm, a b c 59.875 3.141 5.267, angles 90.0 91.2 90.0, from DFT, at this ordering's positions with shared sites taken as one
substrate  face        film plane  cells, film:substrate  area (Å²)  film's strains (%)
AlN        (0 0 0 1)   (1 0 0)                       1:2       16.7  +2.00 -1.25
SiC        (0 0 0 1)   (1 0 0)                       1:2       16.4  +1.09 -2.13
ZnO        (0 0 0 1)   (0 0 1)                      1:11       99.4  +2.87 +2.81
substrates that match: 3 of 29
```

Those substrates' conventional cells, in Å, as relaxed in r²SCAN+rVV10:
```
AlN      P6_3mc    3.101 3.101 4.969
SiC      P6_3mc    3.074 3.074 10.063
ZnO      P6_3mc    3.231 3.231 5.201
```
